# Growing a film: the amorphous limit and substrates: K6CaPbSe4O12F2, polymorph F1

The nominal charges in K6CaPbSe4O12F2 are K +1, Ca +2, Pb +2, Se +4, O -2 and F -1.

Five copies of S1, of 104 atoms each, were melted in the learned potential at 2500 K, which is superheated and no melting point, and held there for 8 ps. Each liquid was relaxed as it stood, and also cooled from 1875 to 500 K at 43 K/ps and then relaxed.

To melt it, the crystal was expanded and heated in steps. The slowest element's mean square displacement in each step, as the median of the five, and then in each held liquid over its second half:
```
1200 K  0.30 Å²
1600 K  0.58 Å²
2000 K  1.32 Å²
2500 K  5.76 Å²
in the liquids: 9.0 7.6 4.7 12.6 14.4 Å²
```

Energies in meV/atom at 0 K. Strongest Bragg peak (S1 has 0.62; above 0.5 not counted as a glass). Share of the nominal anions bonded to another one.
```
melt  quench   E - E(S1)  V/V(S1)  Bragg peak  paired anions
   1  at once      +82.0     1.11        0.15           0.00
   2  at once      +90.2     1.16        0.14           0.00
   3  at once     +104.0     1.12        0.14           0.00
   4  at once      +86.1     1.15        0.13           0.00
   5  at once      +95.8     1.17        0.17           0.00
   1  cooled       +74.7     1.11        0.17           0.00
   2  cooled       +80.7     1.12        0.15           0.00
   3  cooled       +84.3     1.14        0.15           0.00
   4  cooled       +79.4     1.12        0.16           0.00
   5  cooled       +66.8     1.14        0.15           0.00
at once: 5 glasses, lowest +82.0, mean +91.6, standard deviation 8.6
cooled: 5 glasses, lowest +66.8, mean +77.2, standard deviation 6.7
```

The samples are small and were cooled in picoseconds, so a real amorphous film would lie lower, and the limit is an upper bound. The standard deviation is between melts, and leaves out the error of the potential. Only lattices were compared, with nothing calculated of the interface or of reactions at it. Matches in large cells often arise by chance.

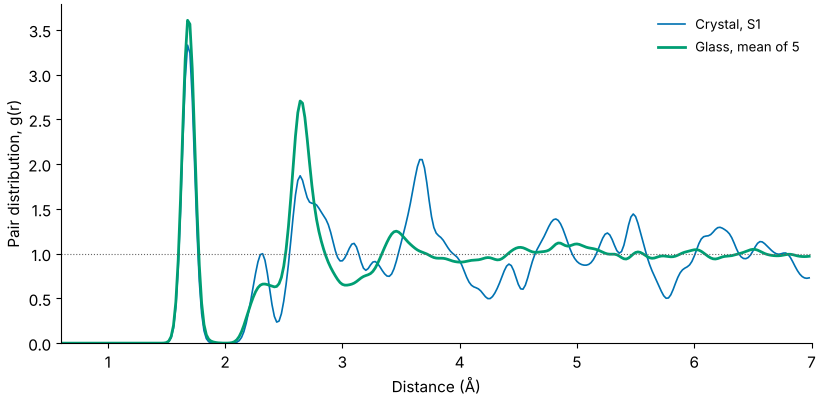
The pair distribution of all atoms in S1 and in the cooled glasses, broadened by 0.05 Å.

Each close polymorph's matches follow. Planes are indexed in the conventional cell on the first line, and a positive strain stretches the film.

```
F1: P-1, a b c 7.347 8.725 14.717, angles 77.0 80.5 75.0, from DFT, at this ordering's positions with shared sites taken as one
substrate  face        film plane  cells, film:substrate  area (Å²)  film's strains (%)
MgO        (1 1 0)     (0 0 1)                       1:5       62.0  +1.80 -1.68
Pt         (1 1 1)     (0 1 0)                      1:16      106.9  +1.29 -1.01
BaF2       (1 1 0)     (0 1 0)                       1:4      107.5  +2.78 -1.90
LaAlO3     (0 1 -1 2)  (0 1 1)                       1:4      114.4  +2.97 -1.43
substrates that match: 4 of 29
```

```
F3: P1, a b c 7.256 7.402 8.628, angles 75.7 78.0 81.6, from DFT, at this ordering's positions with shared sites taken as one
substrate  face        film plane  cells, film:substrate  area (Å²)  film's strains (%)
Pt         (1 1 1)     (0 0 1)                       1:8       53.5  +1.36 -0.71
SrTiO3     (1 1 1)     (0 0 1)                       2:4      105.2  +0.55 -1.51
ZnO        (0 0 0 1)   (0 0 1)                      2:12      108.5  +2.09 +0.01
BaF2       (1 1 0)     (0 0 1)                       2:4      107.5  +2.46 -1.23
KTaO3      (1 1 1)     (0 0 1)                       2:4      109.9  +2.74 +0.64
LiF        (0 0 1)     (0 1 0)                      2:15      118.6  -0.78 -2.37
substrates that match: 6 of 29
```

```
F2: P1, a b c 5.524 9.608 9.924, angles 118.1 104.7 92.5, from DFT, at this ordering's positions with shared sites taken as one
substrate  face        film plane  cells, film:substrate  area (Å²)  film's strains (%)
Pt         (1 1 1)     (0 1 -1)                      1:8       53.5  +1.37 -0.57
SrTiO3     (1 1 1)     (0 0 1)                       1:2       52.6  +1.86 -2.59
MgAl2O4    (1 1 1)     (1 0 -1)                      1:3       84.5  +2.89 -2.58
GaP        (1 1 0)     (0 1 -1)                      2:5      104.6  +0.54 -1.95
Si         (1 1 0)     (0 1 -1)                      2:5      104.4  +0.46 -2.03
ZnO        (0 0 0 1)   (0 1 -1)                     2:12      108.5  +2.10 +0.15
substrates that match: 10 of 29, the first 6 shown
```

Those substrates' conventional cells, in Å, as relaxed in r²SCAN+rVV10:
```
MgO      Fm-3m     4.187 4.187 4.187
Pt       Fm-3m     3.929 3.929 3.929
BaF2     Fm-3m     6.166 6.166 6.166
LaAlO3   R-3c      5.351 5.351 13.075
SrTiO3   Pm-3m     3.897 3.897 3.897
ZnO      P6_3mc    3.231 3.231 5.201
KTaO3    Pm-3m     3.982 3.982 3.982
LiF      Fm-3m     3.977 3.977 3.977
MgAl2O4  Fd-3m     8.064 8.064 8.064
GaP      F-43m     5.439 5.439 5.439
Si       Fd-3m     5.434 5.434 5.434
```
